# Thermal conductivity of the lattice: Fr3Pd5, polymorph S53

The DFT runs are in VASP (r²SCAN+rVV10).

Fr3Pd5 is treated as an alloy, with no charges.

The potential here is PET-MAD (pet-mad-s v1.6.0), an open one that learned r²SCAN and covers these elements. It has no spin–orbit coupling, and no bar covers that. Fr is given a mass of 223.02, and the heat and damage of radioactive decay are left out.

Phonons carry heat in two ways. Each mode travels as a particle until it is scattered, which gives κ = Σ c·v·v·τ/V from its heat capacity c, group velocity v and lifetime τ. Where branches lie closer together than their widths, heat also passes between them like a wave. That second part, the coherence, comes from the terms of the Green–Kubo formula that join two different branches at one wave vector, each weighted by a Lorentzian of their difference in frequency with the sum of their widths. It is negligible in simple crystals, but its share grows with temperature, and it can dominate in large or soft cells. Both need the modes' widths, and so the cubic part of the energy.

## Polymorph S53

The structure (16 atoms in the primitive cell) is at rest in the potential, and its harmonic constants come from a supercell of 160 atoms.

### How anharmonic it is

Six supercells were drawn at each temperature from the harmonic phonons' own distribution of displacements, with zero-point motion and without modes under 0.3 THz. The measure is the rms of the force that the harmonic constants miss, over the rms of the whole force. Perturbation theory is taken here to be rough where that passes 0.4.

| T (K) | All atoms | Pd | Fr |
| --- | --- | --- | --- |
| 100 | 0.204 | 0.183 | 0.331 |
| 300 | 0.307 | 0.284 | 0.426 |
| 600 | 0.392 | 0.377 | 0.478 |

### Third-order force constants

Each atom of the primitive cell was moved by ±0.03 Å along each axis, together with each atom within 6.69 Å of it, in a supercell of 64 atoms. That took 18,288 supercells. From the force F on a third atom, Φ = −[F(+,+) − F(+,−) − F(−,+) + F(−,−)]/(4h²), where h is the step. The constants were kept for the 9,460 ordered sets of three atoms, the first in the primitive cell, that all lie within that range of one another. They should not depend on the order of the three, and averaging over the orders changed them by 0.40%. They should also sum to zero over any one atom, since moving the whole crystal costs nothing. The cut-off breaks that rule slightly, and restoring it changed them by 1.94%.

### Widths

A mode decays into two others, or merges with one, at a rate given by the golden rule, and its width is that rate over 2π. The sum runs over a mesh of 504 wave vectors, of which 254 are distinct, with tetrahedra for the conservation of energy. Natural isotopes add a width that doesn't depend on temperature. Widths here are full widths in THz, and a lifetime is τ = 1/(2π × width). These are the optical modes at Γ. The rule fails for a mode that is wider than its frequency, and overstates the isotopes' width in a flat branch.

| Mode | THz | Width at 100 K | 300 K | 600 K | From isotopes | Lifetime at 300 K (ps) |
| --- | --- | --- | --- | --- | --- | --- |
| 4 | 0.40 | overdamped | overdamped | overdamped | 0.0000 | overdamped |
| 5 | 0.53 | overdamped | overdamped | overdamped | 0.0000 | overdamped |
| 6 | 0.66 | 0.4019 | overdamped | overdamped | 0.0000 | overdamped |
| 7 | 0.77 | overdamped | overdamped | overdamped | 0.0000 | overdamped |
| 8 | 0.80 | 0.4363 | overdamped | overdamped | 0.0000 | overdamped |
| 9 | 0.90 | 0.7389 | overdamped | overdamped | 0.0000 | overdamped |
| 10 | 0.92 | 0.3812 | overdamped | overdamped | 0.0000 | overdamped |
| 11 | 1.09 | 0.7716 | overdamped | overdamped | 0.0000 | overdamped |
| 12 | 1.11 | 0.5747 | overdamped | overdamped | 0.0000 | overdamped |
| 13 | 1.13 | 0.3246 | 0.9766 | overdamped | 0.0000 | 0.163 |
| 14 | 1.19 | 0.4515 | overdamped | overdamped | 0.0000 | overdamped |
| 15 | 1.25 | 0.3624 | 1.0873 | overdamped | 0.0000 | 0.146 |
| 16 | 1.29 | 0.3885 | 1.1649 | overdamped | 0.0000 | 0.137 |
| 17 | 1.38 | 0.4532 | 1.3588 | overdamped | 0.0000 | 0.117 |
| 18 | 1.68 | 0.3022 | 0.9090 | overdamped | 0.0003 | 0.175 |
| 19 | 1.96 | 0.3508 | 1.0508 | overdamped | 0.0013 | 0.151 |
| 20 | 1.98 | 0.2247 | 0.6755 | 1.3514 | 0.0002 | 0.236 |
| 21 | 2.02 | 0.1952 | 0.5913 | 1.1840 | 0.0006 | 0.269 |
| 22 | 2.08 | 0.3570 | 1.0706 | overdamped | 0.0001 | 0.149 |
| 23 | 2.22 | 0.2206 | 0.6656 | 1.3320 | 0.0019 | 0.238 |
| 24 | 2.33 | 0.1955 | 0.5856 | 1.1711 | 0.0001 | 0.272 |
| 25 | 2.49 | 0.0961 | 0.2892 | 0.5787 | 0.0005 | 0.549 |
| 26 | 2.60 | 0.0805 | 0.2462 | 0.4935 | 0.0022 | 0.641 |
| 27 | 2.63 | 0.1689 | 0.5077 | 1.0158 | 0.0021 | 0.312 |
| 28 | 2.67 | 0.1773 | 0.5347 | 1.0704 | 0.0025 | 0.296 |
| 29 | 2.73 | 0.0871 | 0.2615 | 0.5232 | 0.0029 | 0.602 |
| 30 | 2.82 | 0.0987 | 0.2951 | 0.5901 | 0.0021 | 0.536 |
| 31 | 2.90 | 0.1323 | 0.4029 | 0.8075 | 0.0010 | 0.394 |
| 32 | 3.07 | 0.1078 | 0.3251 | 0.6508 | 0.0010 | 0.488 |
| 33 | 3.69 | 0.0639 | 0.2059 | 0.4152 | 0.0033 | 0.761 |
| 34 | 3.75 | 0.0649 | 0.2155 | 0.4359 | 0.0024 | 0.730 |
| 35 | 3.85 | 0.0477 | 0.1581 | 0.3197 | 0.0021 | 0.993 |
| 36 | 4.12 | 0.0647 | 0.2066 | 0.4162 | 0.0013 | 0.765 |
| 37 | 4.22 | 0.0661 | 0.2006 | 0.4019 | 0.0023 | 0.784 |
| 38 | 4.23 | 0.0657 | 0.2056 | 0.4132 | 0.0028 | 0.764 |
| 39 | 4.61 | 0.0529 | 0.1530 | 0.3050 | 0.0007 | 1.04 |
| 40 | 4.70 | 0.0591 | 0.1821 | 0.3654 | 0.0018 | 0.865 |
| 41 | 4.74 | 0.0550 | 0.1668 | 0.3343 | 0.0014 | 0.946 |
| 42 | 5.77 | 0.1603 | 0.4559 | 0.9069 | 0.0018 | 0.348 |
| 43 | 6.15 | 0.1587 | 0.4338 | 0.8594 | 0.0200 | 0.351 |
| 44 | 6.47 | 0.1247 | 0.3376 | 0.6679 | 0.0159 | 0.450 |
| 45 | 6.54 | 0.1183 | 0.3154 | 0.6230 | 0.0043 | 0.498 |
| 46 | 6.57 | 0.1005 | 0.2688 | 0.5311 | 0.0071 | 0.577 |
| 47 | 6.69 | 0.0915 | 0.2450 | 0.4842 | 0.0228 | 0.594 |
| 48 | 6.96 | 0.1299 | 0.3498 | 0.6915 | 0.0221 | 0.428 |

Over the whole mesh at 300 K, with the branches numbered by frequency and the means weighted by heat capacity:

| Branch | Mean THz | Heat capacity (kJ/(m³ K)) | Mean speed (km/s) | Mean width (THz) | Particle conductivity (mW/(m K)) |
| --- | --- | --- | --- | --- | --- |
| 1 | 0.32 | 20.9 | 0.908 | overdamped | 1.0 |
| 2 | 0.42 | 24.0 | 0.648 | overdamped | 0.8 |
| 3 | 0.53 | 24.0 | 0.498 | overdamped | 0.5 |
| 4 | 0.61 | 24.0 | 0.403 | overdamped | 0.2 |
| 5 | 0.68 | 24.0 | 0.392 | overdamped | 0.2 |
| 6 | 0.75 | 24.0 | 0.416 | overdamped | 0.2 |
| 7 | 0.82 | 24.0 | 0.353 | overdamped | 0.1 |
| 8 | 0.90 | 24.0 | 0.329 | overdamped | 0.1 |
| 9 | 0.96 | 24.0 | 0.316 | overdamped | 0.1 |
| 10 | 1.01 | 24.0 | 0.274 | overdamped | 0.1 |
| 11 | 1.08 | 24.0 | 0.388 | overdamped | 0.2 |
| 12 | 1.15 | 24.0 | 0.410 | overdamped | 0.2 |
| 13 | 1.25 | 24.0 | 0.407 | overdamped | 0.2 |
| 14 | 1.32 | 24.0 | 0.382 | overdamped | 0.2 |
| 15 | 1.38 | 23.9 | 0.392 | 1.2917 | 0.2 |
| 16 | 1.45 | 23.9 | 0.428 | 1.3380 | 0.2 |
| 17 | 1.56 | 23.9 | 0.536 | 1.1921 | 0.6 |
| 18 | 1.70 | 23.9 | 0.527 | 1.0329 | 0.7 |
| 19 | 1.83 | 23.9 | 0.442 | 0.8094 | 0.5 |
| 20 | 1.91 | 23.9 | 0.520 | 0.7725 | 0.7 |
| 21 | 2.03 | 23.8 | 0.607 | 0.7319 | 1.2 |
| 22 | 2.13 | 23.8 | 0.662 | 0.7080 | 1.4 |
| 23 | 2.24 | 23.8 | 0.574 | 0.6128 | 1.0 |
| 24 | 2.34 | 23.8 | 0.499 | 0.5719 | 1.0 |
| 25 | 2.44 | 23.7 | 0.387 | 0.4682 | 0.7 |
| 26 | 2.55 | 23.7 | 0.385 | 0.3924 | 0.7 |
| 27 | 2.62 | 23.7 | 0.319 | 0.4133 | 0.5 |
| 28 | 2.68 | 23.7 | 0.324 | 0.3971 | 0.5 |
| 29 | 2.77 | 23.7 | 0.518 | 0.4046 | 1.9 |
| 30 | 2.89 | 23.6 | 0.655 | 0.3132 | 2.8 |
| 31 | 3.14 | 23.5 | 1.056 | 0.3042 | 6.7 |
| 32 | 3.26 | 23.5 | 1.067 | 0.2457 | 8.1 |
| 33 | 3.54 | 23.4 | 1.272 | 0.2342 | 11.0 |
| 34 | 3.72 | 23.3 | 1.145 | 0.2120 | 10.2 |
| 35 | 3.90 | 23.3 | 1.312 | 0.2151 | 13.8 |
| 36 | 4.14 | 23.2 | 1.326 | 0.2025 | 15.2 |
| 37 | 4.29 | 23.1 | 1.438 | 0.2038 | 16.7 |
| 38 | 4.48 | 23.0 | 1.504 | 0.1897 | 18.3 |
| 39 | 4.68 | 22.9 | 1.504 | 0.2027 | 17.4 |
| 40 | 5.05 | 22.8 | 1.663 | 0.1935 | 22.5 |
| 41 | 5.35 | 22.6 | 1.660 | 0.2278 | 21.7 |
| 42 | 5.66 | 22.5 | 1.134 | 0.2848 | 10.9 |
| 43 | 5.94 | 22.3 | 1.136 | 0.2732 | 9.8 |
| 44 | 6.14 | 22.2 | 0.889 | 0.3086 | 4.7 |
| 45 | 6.30 | 22.1 | 0.677 | 0.3035 | 2.4 |
| 46 | 6.43 | 22.0 | 0.575 | 0.2990 | 1.6 |
| 47 | 6.54 | 22.0 | 0.660 | 0.3116 | 1.9 |
| 48 | 6.65 | 21.9 | 0.740 | 0.3466 | 2.3 |

The heat capacity comes to 1.12 MJ/(m³ K), and the last column to 0.214 W/(m K). The mean mode moves at 0.72 km/s. Weighted by the particle conductivity, the median speed is 1.86 km/s, the median lifetime 0.78 ps and the median mean free path 1.5 nm.

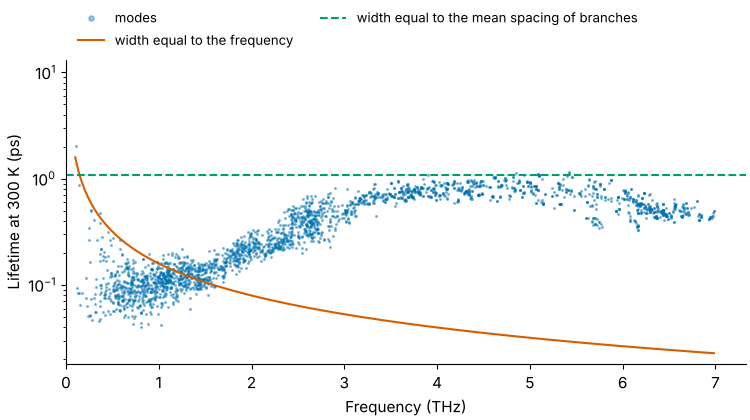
The lifetimes at 300 K of 2,500 modes of S53, picked at random from the mesh's distinct wave vectors. Modes below the dashed line overlap their neighbours, as do some above it where branches crowd. Below the solid line a mode would hardly oscillate, and 673 of those drawn lie there.

### The conductivity

Conductivities are in W/(m K). x, y and z are the Cartesian axes in which the conventional cell's unit vectors are a = (1.000, 0.000, −0.008), b = (−0.005, 1.000, −0.011), c = (−0.137, −0.092, 0.986).

| T (K) | xx | yy | zz | yz | xz | xy | Mean as particles | Mean between branches | Mean in total | Width ÷ frequency, capped at 100%, mean by heat capacity |
| --- | --- | --- | --- | --- | --- | --- | --- | --- | --- | --- |
| 50 | 0.781 | 0.091 | 0.610 | −0.049 | −0.060 | 0.010 | 0.378 | 0.116 | 0.494 | 20.3% |
| 100 | 0.941 | 0.090 | 0.780 | −0.066 | −0.066 | 0.008 | 0.454 | 0.150 | 0.604 | 27.8% |
| 150 | 0.793 | 0.088 | 0.690 | −0.057 | −0.054 | 0.006 | 0.372 | 0.151 | 0.524 | 33.5% |
| 200 | 0.664 | 0.086 | 0.598 | −0.049 | −0.044 | 0.005 | 0.302 | 0.147 | 0.449 | 37.9% |
| 300 | 0.500 | 0.083 | 0.473 | −0.037 | −0.030 | 0.003 | 0.214 | 0.138 | 0.352 | 44.0% |
| 400 | 0.406 | 0.080 | 0.397 | −0.030 | −0.021 | 0.002 | 0.164 | 0.130 | 0.294 | 48.0% |
| 500 | 0.346 | 0.076 | 0.347 | −0.026 | −0.015 | 0.001 | 0.133 | 0.124 | 0.256 | 51.0% |
| 600 | 0.304 | 0.072 | 0.310 | −0.022 | −0.011 | 0.001 | 0.111 | 0.118 | 0.229 | 53.7% |
| 750 | 0.260 | 0.067 | 0.270 | −0.019 | −0.007 | 0.000 | 0.089 | 0.110 | 0.199 | 57.3% |
| 900 | 0.230 | 0.063 | 0.241 | −0.017 | −0.004 | 0.000 | 0.075 | 0.103 | 0.178 | 60.3% |

At 300 K the principal values are 0.0797, 0.456 and 0.520, and the terms between branches give 39% of the mean. From 300 to 600 K the mean goes as T to the power −0.62, where particles with a classical heat capacity would give −1. The value at 50 K hangs on few modes, and is the least sure.

With the heat capacity C, the mean conductivity gives the diffusivity κ/C, which sets how fast a change of temperature spreads, and the effusivity √(κC), which sets how much heat a surface takes up.

| T (K) | κ (W/(m K)) | C (MJ/(m³ K)) | Diffusivity (mm²/s) | Effusivity (W √s/(m² K)) |
| --- | --- | --- | --- | --- |
| 100 | 0.604 | 0.955 | 0.632 | 760 |
| 300 | 0.352 | 1.12 | 0.313 | 630 |
| 600 | 0.229 | 1.14 | 0.200 | 510 |

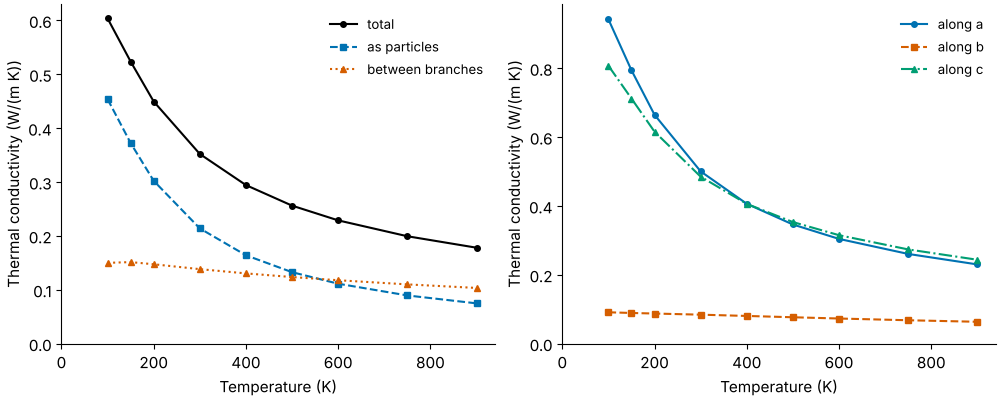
The lattice's thermal conductivity of S53, from the first run (on a mesh, with Lorentzian lines), as the mean over directions with its two parts (left), and in total along the conventional cell's axes (right).

### Which phonons carry it

| Frequency (THz) | Particle conductivity at 300 K (mW/(m K)) |
| --- | --- |
| 0.00 to 0.35 | 1.2 |
| 0.35 to 0.70 | 1.6 |
| 0.70 to 1.05 | 0.6 |
| 1.05 to 1.40 | 0.9 |
| 1.40 to 1.75 | 1.5 |
| 1.75 to 2.10 | 2.9 |
| 2.10 to 2.44 | 3.2 |
| 2.44 to 2.79 | 3.5 |
| 2.79 to 3.14 | 5.9 |
| 3.14 to 3.49 | 15.2 |
| 3.49 to 3.84 | 23.4 |
| 3.84 to 4.19 | 24.2 |
| 4.19 to 4.54 | 25.7 |
| 4.54 to 4.89 | 25.1 |
| 4.89 to 5.24 | 24.6 |
| 5.24 to 5.59 | 24.0 |
| 5.59 to 5.94 | 13.9 |
| 5.94 to 6.29 | 9.0 |
| 6.29 to 6.63 | 5.8 |
| 6.63 to 6.98 | 1.6 |

| Mean free path up to (nm) | Share of the particle conductivity |
| --- | --- |
| 0.060 | 0.7% |
| 0.12 | 1.8% |
| 0.24 | 4.1% |
| 0.48 | 9.3% |
| 0.96 | 23.7% |
| 1.9 | 74.8% |

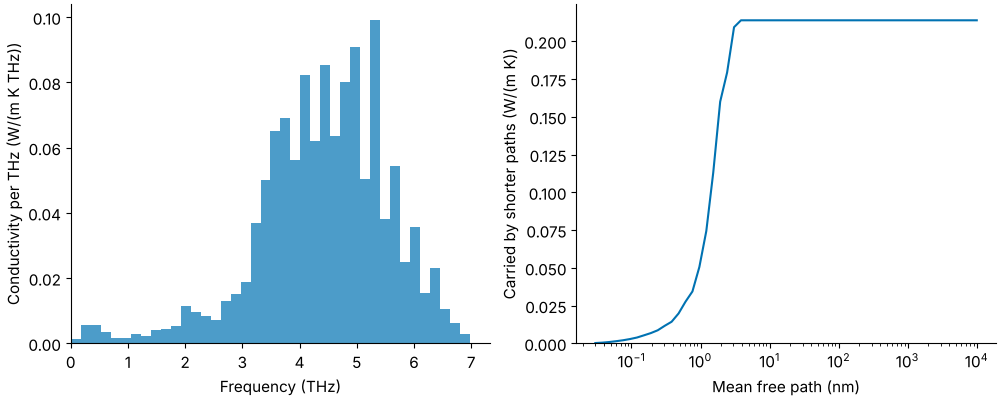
Which phonons of S53 carry the particle part of the conductivity at 300 K, by frequency (left) and accumulated over mean free path (right). Half of it comes from under 4.5 THz, and half from paths shorter than 1.5 nm.

Walls a distance L apart add a rate of about v/L to each mode. This is the mean conductivity with them, taking the terms between branches as unchanged, beside that of an isotopically pure crystal.

| T (K) | Large crystal | L = 10 nm | L = 30 nm | L = 100 nm | L = 1,000 nm | No isotopes |
| --- | --- | --- | --- | --- | --- | --- |
| 100 | 0.604 | 0.474 | 0.548 | 0.585 | 0.602 | 0.617 |
| 300 | 0.352 | 0.325 | 0.342 | 0.349 | 0.352 | 0.354 |
| 600 | 0.229 | 0.221 | 0.226 | 0.228 | 0.229 | 0.229 |

### Convergence

At 300 K, as means over directions in W/(m K):

| Run | Wave vectors | Range of the constants (Å) | As particles | Between branches | Total |
| --- | --- | --- | --- | --- | --- |
| Main | 504 | 6.69 | 0.214 | 0.138 | 0.352 |
| Coarser mesh | 180 | 6.69 | 0.218 | 0.131 | 0.348 |
| Coarser mesh and shorter range | 180 | 5.48 | 0.224 | 0.131 | 0.355 |

The potential was tested against r²SCAN+rVV10 in a cell of 16 atoms of S53, at rest and with every atom moved at random by about 0.06 Å along each axis, one way and then the opposite way. The part of the forces that changes sign is harmonic, and the part that keeps its sign is anharmonic.

| Part | DFT's rms force (eV/Å) | The potential's over DFT's, by least squares | Rms miss |
| --- | --- | --- | --- |
| Harmonic | 0.3672 | 1.03 | 12% |
| Anharmonic | 0.0525 | 0.96 | 36% |

The runs' differences give an error bar on the mean at 300 K. Where the finer mesh gives more, what a mesh misses is taken to go as its spacing. The particle part goes as the harmonic constants to the power 3.5, over the square of the cubic ones, and the coherence roughly as the root of the harmonic ones. Scaling each set to match DFT's forces gives the last two rows.

| Source | Arithmetic | Change (W/(m K)) |
| --- | --- | --- |
| Mesh, carried on to an endless one | (0.352 − 0.348)/(∛(504/180) − 1) | 0.010 |
| Range of the constants | 0.355 − 0.348 | 0.007 |
| The potential against DFT, in the particle part | 0.214 × (0.96²/1.03^3.5 − 1) | −0.036 |
| The potential against DFT, in the coherence | 0.138 × (1/√1.03 − 1) | −0.002 |

The root of the sum of their squares is 0.038 W/(m K).

A finite mesh misses the longest sound waves, and relaxation times treat collisions that keep the crystal momentum as if they resisted the flow. Both tend to make the value too low, and leaving out four-phonon scattering and defects makes it too high.

## The polymorph's values

At 300 K the mean is 0.35 ± 0.04 W/(m K). That bar is the mean's alone, and covers the mesh and the range of the third-order constants, and the potential's difference from DFT. It doesn't cover the harmonic supercell's size, four-phonon scattering, the shift of frequencies with temperature or defects, which may matter more.

At 300 K S53 conducts 0.500, 0.0840 and 0.485 W/(m K) along its conventional axes a, b and c. Half of its particle part comes from mean free paths under 1.5 nm, and grains of 30 nm would bring the mean down to 0.342 W/(m K).

In S53 the modes' widths at 300 K average 44% of their frequencies, counting none as over 100%, and modes wider than their frequency hold 28.1% of the heat capacity. The theory takes the widths to be small, so the value is far rougher than its bar. This is the lattice's part alone. If it is a metal, as in the DFT that relaxed it, the electrons carry heat too and scatter the phonons, and both are left out. With the force constants interpolated between the supercell's own wave vectors, S53 has imaginary modes down to 0.27i THz, which are left out of any sum that meets them. At q = (1/2, 1/2, 1/2) in the conventional cell's reciprocal axes, interpolation gives 0.27i THz, and a supercell that holds that wave vector gives 0.26i THz. So the potential has a weak instability there, and values that hang on the lowest modes are unsure. For Fr in S53 43% of the rms force isn't harmonic at 300 K, so that element's motion is rough from there. The values are for a perfect crystal, and assume that the phase survives at each temperature.




Further known sources of error: the Lorentzian lines, which overstate the terms between branches.